# The orderings of Cs3MgZnNiF9 on framework F4

The nominal charges in Cs3MgZnNiF9 are Cs +1, Mg +2, Zn +2, Ni +2 and F -1. This lists ways in which its elements can be arranged on one framework, each relaxed, atoms and cell together. These energies come from a learned interatomic potential, not from DFT, and are for static structures at zero pressure.

Framework F4 was taken from state S1212. In its cell of 60 atoms, Mg, Ni and Zn share sites, which gives 34650 arrangements. With the shared sites taken as alike it has space group Pm-3m, and 192 symmetry operations map the cell on itself. Symmetry leaves 805 distinct ones, and all were relaxed.

The mean cell, in Å and degrees: a 8.338, b 8.339, c 12.510, α 90.0, β 90.0, γ 90.0
Its other atoms, in fractional coordinates:
Cs 0.000 0.000 0.000
Cs 0.000 0.500 0.000
Cs 0.500 0.500 0.000
Cs 0.500 0.000 0.000
Cs 0.500 0.000 0.667
Cs 0.000 0.500 0.667
Cs 0.000 0.000 0.667
Cs 0.500 0.500 0.667
Cs 0.000 0.500 0.333
Cs 0.000 0.000 0.333
Cs 0.500 0.500 0.333
Cs 0.500 0.000 0.333
F 0.750 0.750 0.000
F 0.750 0.250 0.000
F 0.250 0.750 0.000
F 0.250 0.250 0.000
F 0.000 0.750 0.834
F 0.250 0.500 0.833
F 0.750 0.500 0.834
F 0.500 0.750 0.834
F 0.500 0.250 0.834
F 0.000 0.250 0.834
F 0.250 0.000 0.833
F 0.750 0.000 0.834
F 0.250 0.750 0.667
F 0.250 0.250 0.667
F 0.750 0.250 0.667
F 0.750 0.750 0.667
F 0.500 0.750 0.500
F 0.250 0.000 0.500
F 0.500 0.250 0.500
F 0.250 0.500 0.500
F 0.750 0.000 0.500
F 0.000 0.250 0.500
F 0.750 0.500 0.500
F 0.000 0.750 0.500
F 0.750 0.250 0.333
F 0.250 0.750 0.333
F 0.250 0.250 0.333
F 0.750 0.750 0.333
F 0.250 0.000 0.167
F 0.750 0.000 0.166
F 0.750 0.500 0.166
F 0.500 0.750 0.166
F 0.000 0.250 0.167
F 0.250 0.500 0.167
F 0.500 0.250 0.167
F 0.000 0.750 0.166
The shared sites:
1 0.250 0.750 0.833
2 0.750 0.250 0.834
3 0.250 0.250 0.833
4 0.750 0.750 0.834
5 0.250 0.250 0.500
6 0.750 0.750 0.500
7 0.250 0.750 0.500
8 0.750 0.250 0.500
9 0.250 0.250 0.167
10 0.250 0.750 0.167
11 0.750 0.250 0.167
12 0.750 0.750 0.166

Each line gives the elements on the shared sites in that order, the space group before relaxing if it isn't P1, the number of arrangements that symmetry makes the same as this one, the relaxed volume in Å³/atom, and the energy in meV per atom above the lowest state of Cs3MgZnNiF9 that the search found. These are the 100 lowest of the 805, in no order.

Zn Mg Mg Zn Zn Ni Ni Ni Mg Zn Mg Ni, Pmm2, ×48, 14.50, +46.9
Zn Zn Mg Ni Mg Mg Zn Mg Ni Ni Ni Zn, Pmm2, ×48, 14.49, +46.9
Mg Mg Mg Mg Ni Ni Zn Zn Ni Zn Zn Ni, P4/mmm, ×6, 14.50, +46.6
Mg Ni Mg Zn Ni Ni Ni Zn Zn Mg Zn Mg, Pmm2, ×48, 14.50, +47.0
Ni Mg Zn Zn Mg Ni Zn Mg Mg Ni Ni Zn, Pmm2, ×48, 14.50, +47.0
Zn Mg Ni Mg Ni Ni Zn Zn Mg Mg Ni Zn, Pmm2, ×48, 14.50, +47.0
Ni Mg Zn Mg Ni Ni Ni Zn Mg Zn Mg Zn, Pmm2, ×48, 14.49, +46.9
Zn Mg Zn Mg Ni Zn Ni Mg Ni Zn Mg Ni, Pmm2, ×48, 14.50, +47.1
Zn Zn Ni Ni Mg Ni Ni Zn Mg Mg Mg Zn, Pmm2, ×48, 14.50, +47.0
Ni Mg Zn Mg Ni Ni Zn Zn Mg Zn Mg Ni, Pmm2, ×48, 14.50, +46.9
Ni Zn Ni Zn Mg Mg Mg Ni Ni Zn Zn Mg, Pmm2, ×48, 14.50, +47.1
Ni Ni Zn Zn Zn Ni Ni Mg Mg Mg Mg Zn, Pmm2, ×48, 14.50, +47.0
Mg Mg Mg Ni Zn Zn Ni Ni Ni Zn Zn Mg, P4mm, ×24, 14.49, +47.1
Zn Mg Zn Ni Ni Mg Ni Mg Zn Ni Mg Zn, Pmm2, ×48, 14.50, +47.1
Mg Zn Mg Ni Ni Ni Zn Ni Mg Zn Mg Zn, Pmm2, ×48, 14.49, +47.1
Ni Ni Zn Ni Zn Zn Ni Mg Mg Mg Mg Zn, Pmm2, ×48, 14.49, +47.0
Zn Mg Ni Mg Zn Ni Ni Zn Mg Ni Mg Zn, Pmm2, ×48, 14.50, +47.0
Mg Mg Mg Mg Zn Ni Ni Zn Zn Ni Zn Ni, Pmmm, ×12, 14.50, +47.0
Ni Ni Zn Zn Ni Mg Zn Mg Mg Zn Mg Ni, P-4m2, ×24, 14.50, +47.0
Ni Mg Ni Zn Zn Mg Ni Mg Ni Zn Mg Zn, Pmm2, ×48, 14.50, +47.1
Zn Zn Zn Ni Mg Zn Ni Mg Mg Ni Mg Ni, Pmm2, ×48, 14.50, +47.0
Ni Ni Zn Zn Mg Mg Mg Mg Ni Zn Zn Ni, P4/nmm, ×6, 14.50, +46.5
Ni Ni Ni Zn Ni Mg Zn Zn Mg Mg Mg Zn, P4mm, ×24, 14.49, +47.0
Ni Mg Zn Mg Ni Mg Zn Zn Mg Ni Ni Zn, Pmm2, ×48, 14.49, +47.1
Zn Mg Ni Mg Ni Zn Ni Zn Mg Zn Mg Ni, Pmm2, ×48, 14.50, +47.1
Ni Zn Ni Zn Mg Ni Zn Mg Mg Zn Mg Ni, Pmmm, ×24, 14.50, +47.0
Ni Ni Zn Zn Mg Mg Mg Mg Zn Ni Zn Ni, Pmm2, ×48, 14.50, +46.7
Zn Mg Mg Ni Zn Ni Zn Ni Mg Mg Ni Zn, Pmm2, ×48, 14.50, +47.0
Zn Zn Mg Ni Ni Zn Ni Ni Mg Mg Mg Zn, P4mm, ×24, 14.49, +46.9
Ni Ni Zn Mg Ni Ni Zn Zn Mg Mg Mg Zn, P4mm, ×24, 14.49, +47.0
Ni Zn Ni Mg Ni Mg Zn Mg Zn Ni Mg Zn, Pmm2, ×48, 14.49, +47.0
Ni Mg Ni Zn Ni Ni Zn Zn Mg Mg Mg Zn, Pmm2, ×48, 14.49, +46.9
Zn Mg Mg Zn Ni Ni Zn Zn Mg Ni Mg Ni, Pmm2, ×48, 14.50, +46.9
Ni Mg Mg Zn Ni Zn Ni Ni Mg Zn Mg Zn, Pmm2, ×48, 14.50, +47.1
Mg Mg Mg Mg Zn Ni Ni Ni Zn Zn Zn Ni, P4mm, ×24, 14.50, +46.8
Ni Mg Zn Zn Mg Ni Mg Mg Zn Ni Zn Ni, Pmm2, ×48, 14.50, +47.1
Zn Ni Mg Zn Mg Ni Ni Zn Mg Ni Mg Zn, Pmm2, ×48, 14.50, +47.1
Ni Ni Zn Zn Mg Mg Mg Ni Ni Zn Zn Mg, Pmm2, ×48, 14.50, +46.9
Zn Ni Ni Zn Mg Zn Ni Mg Mg Zn Mg Ni, Pmma, ×24, 14.50, +47.0
Mg Mg Mg Mg Ni Zn Zn Ni Zn Ni Zn Ni, Pmma, ×12, 14.50, +46.9
Ni Ni Mg Zn Ni Ni Zn Zn Mg Mg Mg Zn, P4mm, ×24, 14.50, +47.0
Zn Mg Zn Mg Ni Ni Zn Zn Mg Ni Mg Ni, Pmm2, ×48, 14.50, +47.0
Zn Mg Zn Ni Ni Ni Ni Zn Mg Mg Mg Zn, Pmm2, ×48, 14.49, +47.0
Ni Ni Zn Zn Mg Mg Zn Mg Mg Ni Ni Zn, Pmm2, ×48, 14.50, +46.9
Ni Zn Mg Ni Mg Ni Zn Mg Mg Zn Ni Zn, Pmm2, ×48, 14.50, +47.1
Mg Mg Mg Zn Ni Ni Mg Zn Zn Ni Zn Ni, Pmm2, ×48, 14.50, +47.1
Zn Mg Ni Mg Zn Zn Ni Mg Ni Zn Mg Ni, Pmm2, ×48, 14.50, +46.9
Zn Mg Mg Ni Ni Ni Zn Zn Mg Zn Mg Ni, Pmmm, ×24, 14.50, +47.0
Zn Mg Ni Mg Ni Mg Zn Mg Zn Ni Ni Zn, Pmmm, ×24, 14.50, +46.7
Ni Mg Zn Mg Zn Mg Zn Mg Ni Ni Ni Zn, Pmm2, ×48, 14.50, +46.9
Zn Mg Ni Ni Zn Mg Ni Mg Zn Ni Mg Zn, Pmm2, ×48, 14.50, +46.9
Zn Mg Mg Ni Zn Ni Ni Zn Mg Zn Mg Ni, Pmmm, ×24, 14.50, +46.9
Mg Mg Mg Ni Zn Zn Ni Ni Zn Mg Zn Ni, Pmm2, ×48, 14.50, +47.0
Ni Mg Zn Mg Zn Ni Ni Zn Mg Ni Mg Zn, Pmm2, ×48, 14.50, +47.1
Ni Mg Zn Mg Ni Ni Zn Zn Mg Ni Mg Zn, P-4m2, ×24, 14.50, +46.8
Mg Ni Zn Zn Mg Mg Mg Ni Ni Zn Zn Ni, P4mm, ×24, 14.50, +46.8
Ni Mg Ni Ni Zn Mg Zn Mg Zn Ni Mg Zn, Pmm2, ×48, 14.50, +47.0
Zn Mg Ni Mg Ni Ni Zn Zn Mg Zn Mg Ni, P-4m2, ×24, 14.50, +47.1
Zn Mg Mg Mg Ni Ni Zn Ni Mg Ni Zn Zn, Pmm2, ×48, 14.49, +47.1
Ni Mg Mg Ni Zn Ni Ni Zn Mg Zn Mg Zn, Pmm2, ×24, 14.50, +47.0
Mg Mg Mg Mg Zn Zn Zn Zn Ni Ni Ni Ni, P4mm, ×6, 14.50, +47.0
Ni Ni Ni Zn Mg Zn Zn Mg Mg Zn Mg Ni, Pmm2, ×48, 14.50, +47.0
Ni Ni Zn Ni Mg Ni Zn Zn Mg Mg Mg Zn, P4mm, ×24, 14.49, +46.9
Mg Mg Mg Mg Ni Ni Ni Zn Zn Zn Zn Ni, Pmm2, ×48, 14.50, +46.8
Zn Mg Zn Mg Ni Zn Ni Ni Mg Zn Mg Ni, Pmm2, ×48, 14.50, +47.0
Zn Zn Ni Ni Zn Mg Ni Mg Mg Mg Ni Zn, Pmmn, ×24, 14.49, +47.0
Ni Mg Ni Mg Zn Zn Ni Mg Ni Zn Mg Zn, Pmm2, ×48, 14.50, +47.1
Ni Mg Zn Mg Mg Ni Zn Mg Ni Zn Ni Zn, Pmm2, ×48, 14.50, +47.1
Zn Zn Ni Ni Mg Ni Mg Ni Mg Zn Mg Zn, Pmm2, ×48, 14.50, +47.0
Ni Mg Zn Ni Ni Ni Zn Zn Mg Mg Mg Zn, Pmm2, ×48, 14.49, +46.9
Mg Mg Mg Mg Ni Zn Ni Zn Zn Ni Zn Ni, P-4m2, ×24, 14.50, +46.9
Zn Mg Ni Zn Ni Ni Zn Zn Mg Mg Mg Ni, Pmm2, ×48, 14.50, +47.1
Zn Mg Zn Ni Zn Ni Ni Ni Mg Mg Mg Zn, Pmm2, ×48, 14.49, +47.1
Zn Ni Mg Ni Mg Ni Zn Mg Mg Ni Zn Zn, Pmm2, ×48, 14.50, +47.1
Mg Ni Mg Mg Ni Ni Zn Zn Ni Zn Zn Mg, Pmm2, ×48, 14.50, +47.0
Ni Mg Zn Zn Mg Ni Zn Ni Mg Zn Mg Ni, Pmm2, ×48, 14.50, +47.1
Mg Ni Mg Zn Ni Ni Zn Ni Mg Zn Mg Zn, Pmm2, ×48, 14.50, +47.1
Zn Zn Ni Mg Ni Mg Ni Mg Zn Ni Mg Zn, Pmma, ×24, 14.49, +47.0
Zn Zn Ni Ni Mg Zn Ni Mg Mg Zn Mg Ni, Pmm2, ×48, 14.50, +46.8
Ni Mg Zn Mg Zn Ni Ni Ni Mg Zn Mg Zn, Pmm2, ×48, 14.49, +47.0
Zn Zn Ni Zn Mg Ni Ni Mg Mg Zn Mg Ni, Pmm2, ×48, 14.50, +47.1
Ni Zn Zn Ni Mg Mg Zn Mg Mg Ni Ni Zn, Pmm2, ×48, 14.50, +47.0
Ni Ni Ni Zn Mg Mg Mg Mg Zn Zn Zn Ni, P4mm, ×24, 14.50, +46.8
Ni Mg Zn Zn Zn Ni Ni Mg Mg Ni Mg Zn, Pmm2, ×48, 14.49, +47.0
Ni Zn Ni Ni Mg Ni Zn Zn Mg Mg Mg Zn, Pmm2, ×48, 14.49, +47.0
Zn Zn Mg Ni Mg Ni Zn Zn Mg Ni Mg Ni, Pmmm, ×24, 14.49, +47.0
Ni Mg Zn Mg Ni Zn Zn Mg Ni Zn Mg Ni, Pmm2, ×48, 14.50, +47.1
Zn Mg Mg Mg Ni Ni Zn Zn Mg Ni Ni Zn, Pmm2, ×48, 14.50, +47.0
Zn Mg Zn Mg Ni Ni Ni Zn Mg Zn Mg Ni, Pmm2, ×48, 14.49, +47.1
Zn Mg Mg Ni Zn Ni Ni Zn Mg Ni Mg Zn, Pmma, ×24, 14.50, +46.8
Ni Mg Zn Ni Ni Mg Zn Mg Zn Ni Mg Zn, Pmm2, ×48, 14.49, +46.9
Ni Ni Zn Zn Mg Ni Zn Ni Mg Mg Mg Zn, Pmm2, ×48, 14.50, +47.0
Ni Mg Mg Zn Zn Ni Zn Ni Mg Zn Mg Ni, Pmm2, ×48, 14.50, +46.9
Zn Ni Zn Ni Zn Zn Ni Mg Mg Mg Mg Ni, Pmm2, ×48, 14.50, +47.1
Zn Mg Mg Ni Ni Ni Zn Zn Mg Mg Ni Zn, Pmm2, ×48, 14.50, +46.9
Ni Mg Zn Mg Zn Zn Ni Ni Mg Ni Mg Zn, P-4m2, ×24, 14.50, +47.0
Ni Ni Zn Ni Ni Mg Zn Zn Mg Mg Mg Zn, P4mm, ×24, 14.49, +47.0
Zn Ni Mg Ni Mg Ni Zn Zn Mg Mg Ni Zn, Pmm2, ×48, 14.50, +46.9
Ni Mg Mg Ni Zn Zn Zn Ni Mg Zn Mg Ni, Pmm2, ×48, 14.50, +47.0
Zn Mg Mg Mg Ni Mg Zn Zn Ni Ni Ni Zn, Pmm2, ×48, 14.49, +46.9

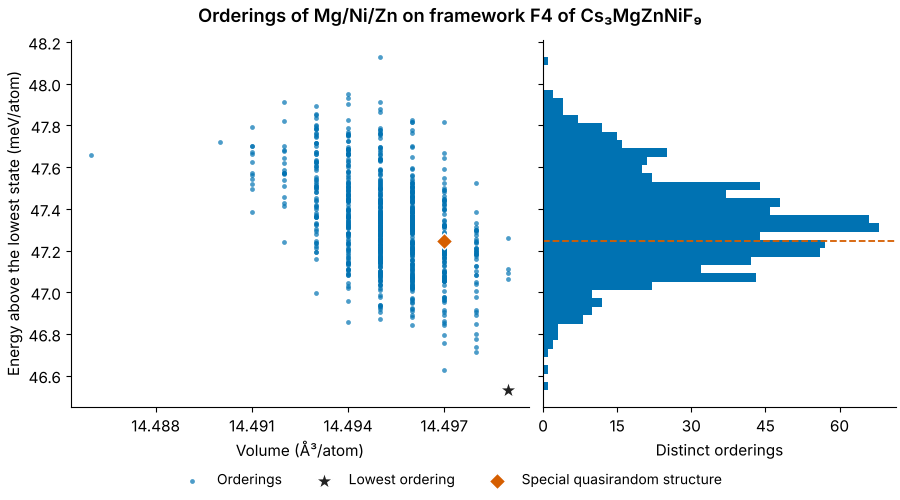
The 805 distinct orderings of Mg/Ni/Zn in the 60-atom cell of framework F4 lie from +46.5 to +48.1 meV/atom once relaxed. The special quasirandom structure lies at +47.2. The mean over all arrangements is +47.3.
